# Polymorphs under pressure: Si3SnGeO9, polymorph F1

DFT here is VASP in r²SCAN+rVV10.

The nominal charges in Si3SnGeO9 are Si +4, Sn +2, Ge +4 and O -2.

## The polymorphs of Si3SnGeO9 under pressure

Pressure favours the denser polymorph, since its free energy rises at a rate equal to its volume. All are counted from F1, which has the lowest free energy at 300 K among those calculated in DFT, though it need not have the lowest static energy. To first order, one that lies ΔF above it and differs in volume by ΔV overtakes it at P = −ΔF/ΔV, where one GPa times one Å³ is 6.2415 meV. The static energy ΔE gives a second estimate, without vibrations or the orderings' entropy.

No new runs are needed for this. A static energy is that of the polymorph's lowest state, as it was relaxed for the ranking in r²SCAN+rVV10, with no spin–orbit coupling, and a volume is the mean over its states by their shares at 300 K. The free energies are those of the polymorphs' ranking, which adds the learned potential's harmonic vibrations and the orderings' entropy to DFT's energies. A relaxation settles a volume only roughly, so a ΔV within a chosen 0.5%, here 0.071 Å³/atom, is taken to leave the crossing unresolved.

| polymorph | volume (Å³/atom) | ΔV (Å³/atom) | ΔF at 300 K (meV/atom) | static ΔE (meV/atom) | crossing at 300 K (GPa) | static crossing (GPa) |
| --- | --- | --- | --- | --- | --- | --- |
| F1 | 14.125 | 0.000 | 0.00 | 0.00 | — | — |
| F2 | 14.800 | +0.675 | +2.58 | +3.97 | none | none |
| F3 | 15.013 | +0.888 | +5.64 | +6.79 | none | none |
| S736 | 14.862 | +0.737 | +7.11 | +6.84 | none | none |
| S689 | 15.082 | +0.957 | +7.22 | +7.11 | none | none |
| S724 | 15.523 | +1.398 | +9.25 | +10.18 | none | none |
| S738 | 15.016 | +0.891 | +9.39 | +9.06 | none | none |
| S734 | 15.397 | +1.272 | +9.58 | +10.53 | none | none |
| S2033 | 11.559 | -2.566 | +16.86 | +11.60 | 1.05 | 0.72 |
| S1131 | 13.574 | -0.551 | +22.07 | +20.89 | above 5.1 | above 5.1 |
| S1242 | 14.772 | +0.647 | +30.76 | +29.05 | none | none |

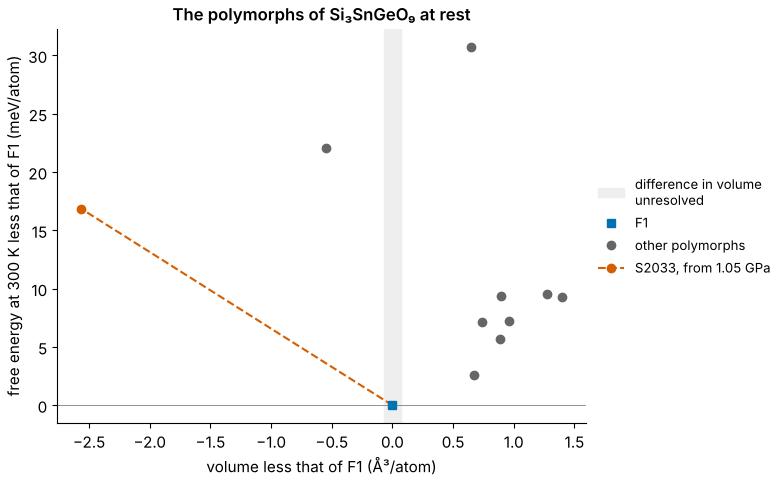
Each polymorph's free energy at 300 K against its static volume, both counted from those of F1. Pressure favours the points to the left. A dashed line leads to each polymorph that takes over, and its steepness is proportional to the pressure at which it does.

First order neglects that two polymorphs may compress differently, so it holds only at a pressure that is small beside the bulk modulus. That of F1's main ordering is 25.3 GPa, and the order is followed to a fifth of it, 5.1 GPa. At 300 K, S2033 takes over from F1 at 16.86/(2.566 × 6.2415) = 1.05 GPa. Moving their difference in volume by 0.071 either way makes that 1.02 to 1.08 GPa, and each meV per atom of error in their free energies moves it by 0.06 GPa.

### How far to trust it

The thermal terms are the learned potential's and harmonic, which is poor for a polymorph with soft modes, and nothing here measures their error. The volumes are static ones at rest, so thermal expansion is left out. Only polymorphs that were calculated in DFT are compared, so a denser one that is high at rest would be missed, and so would decomposition into other compounds.
